# Powder patterns and thermal motion: Na3LiGa2Cu3Ag3I12, polymorph S123

DFT here is VASP in r²SCAN+rVV10.

The nominal charges in Na3LiGa2Cu3Ag3I12 are Na +1, Li +1, Ga +1, Cu +1, Ag +1 and I -1.

The phonons here are calculated in the learned interatomic potential that was used for the structure search.

A powder pattern is how a laboratory would recognise the phase. The lines' places follow from the cell by Bragg's law, λ = 2d sin θ, and their strengths from the structure factor F = Σ f·exp(−2π² g·U·g)·exp(2πi g·r), summed over the atoms. Here g is the reciprocal vector of length 1/d, r an atom's place, U its tensor of mean square displacements, and f its scattering strength. For X-rays f starts at the atomic number and falls with sin θ/λ, and for neutrons it's a fixed length, which doesn't grow with the atomic number. Both come from standard tables for neutral, natural atoms. The wavelength is set to λ = 1.5406 Å (copper Kα₁) throughout.

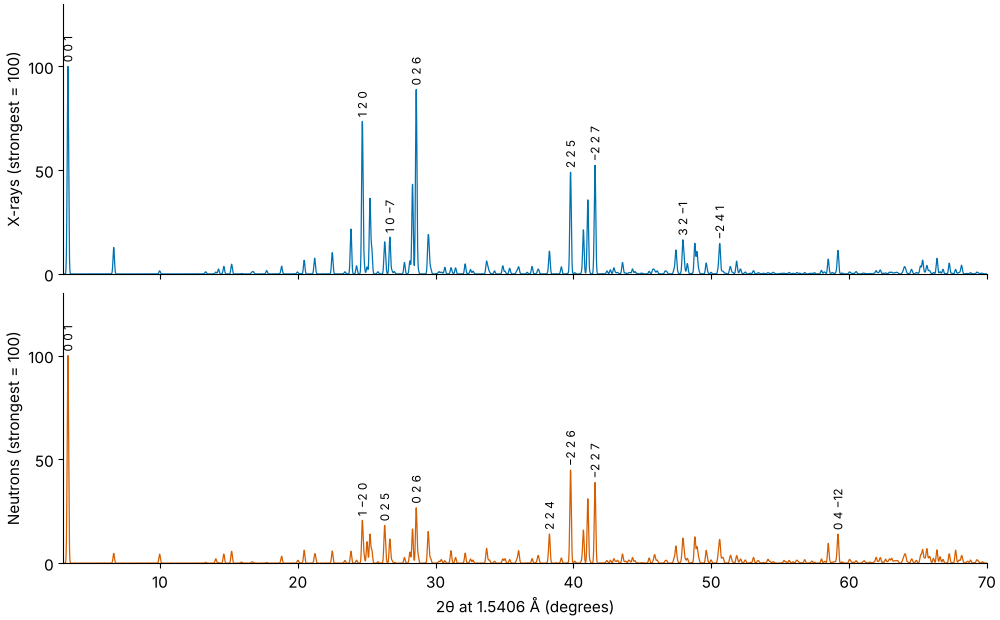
The calculated powder pattern of S123, for X-rays (top) and neutrons (bottom). Lines are given a full width of 0.12°, and some strong peaks are labelled, in the conventional cell of S123, by the reflection that adds the most at their top.

## Polymorph S123

DFT's static cell, in P1, has a = 6.273, b = 8.703 and c = 26.272 Å, with α = 90.0°, β = 93.3° and γ = 90.0°. The thermal strain comes from the learned potential's phonons in twelve strained cells. To first order it is the elastic compliance times Σ E·γ/V, where E is a mode's energy with its zero-point part, γ its Grüneisen tensor and V the volume. At 300 K that gives 0.53%, 0.98% and 1.29% along a, b and c. The cell then has a = 6.307, b = 8.788 and c = 26.611 Å, with α = 90.0°, β = 93.4° and γ = 90.0°, which is 2.8% larger in volume. The fractional coordinates are left as DFT's.

### Thermal motion

An atom of mass m has U = Σ E·e·e*/(m·ω²), averaged over the mesh's wave vectors and summed over the branches, where E is a mode's energy with its zero-point part and e the atom's part of its eigenvector. These come from the learned potential's harmonic phonons, on a mesh of 12×10×4. A finite mesh misses a little of the longest waves' motion. At 300 K the distinct sites have the following, in Å², with B = 8π²U for the mean.

| Element and Wyckoff letter | x | y | z | Least U | Middle | Greatest | Mean U | B |
| --- | --- | --- | --- | --- | --- | --- | --- | --- |
| Li a | 0.2244 | 0.7575 | 0.3856 | 0.0473 | 0.0501 | 0.0645 | 0.0540 | 4.26 |
| Li a | 0.2202 | 0.2584 | 0.3862 | 0.0473 | 0.0501 | 0.0640 | 0.0538 | 4.25 |
| Na a | 0.7275 | 0.0040 | 0.2950 | 0.0297 | 0.0309 | 0.0313 | 0.0306 | 2.42 |
| Na a | 0.6820 | 0.0024 | 0.1169 | 0.0310 | 0.0316 | 0.0323 | 0.0316 | 2.50 |
| Na a | 0.2082 | 0.7536 | 0.2160 | 0.0289 | 0.0304 | 0.0321 | 0.0305 | 2.41 |
| Na a | 0.7268 | 0.5037 | 0.2951 | 0.0297 | 0.0309 | 0.0312 | 0.0306 | 2.42 |
| Na a | 0.6818 | 0.5039 | 0.1166 | 0.0309 | 0.0316 | 0.0323 | 0.0316 | 2.50 |
| Na a | 0.2066 | 0.2541 | 0.2159 | 0.0288 | 0.0304 | 0.0322 | 0.0305 | 2.41 |
| Cu a | 0.5898 | 0.7530 | 0.7868 | 0.0300 | 0.0345 | 0.0365 | 0.0337 | 2.66 |
| Cu a | 0.5485 | 0.7528 | 0.6203 | 0.0301 | 0.0314 | 0.0337 | 0.0317 | 2.50 |
| Cu a | 0.0427 | 0.0031 | 0.5394 | 0.0280 | 0.0294 | 0.0360 | 0.0311 | 2.46 |
| Cu a | 0.5919 | 0.2529 | 0.7868 | 0.0299 | 0.0350 | 0.0364 | 0.0338 | 2.67 |
| Cu a | 0.5487 | 0.2528 | 0.6203 | 0.0301 | 0.0314 | 0.0337 | 0.0317 | 2.51 |
| Cu a | 0.0425 | 0.5031 | 0.5394 | 0.0280 | 0.0294 | 0.0359 | 0.0311 | 2.46 |
| Ga a | 0.7234 | 0.0016 | 0.9200 | 0.0234 | 0.0405 | 0.0881 | 0.0507 | 4.00 |
| Ga a | 0.3926 | 0.7517 | 0.9053 | 0.0347 | 0.0490 | 0.0654 | 0.0497 | 3.93 |
| Ga a | 0.7235 | 0.5026 | 0.9201 | 0.0234 | 0.0405 | 0.0878 | 0.0506 | 3.99 |
| Ga a | 0.3941 | 0.2516 | 0.9080 | 0.0362 | 0.0495 | 0.0740 | 0.0532 | 4.20 |
| Ag a | 0.0881 | 0.0030 | 0.7090 | 0.0348 | 0.0433 | 0.0493 | 0.0425 | 3.35 |
| Ag a | 0.7432 | 0.0035 | 0.4607 | 0.0294 | 0.0385 | 0.0526 | 0.0402 | 3.17 |
| Ag a | 0.2095 | 0.7531 | 0.0497 | 0.0308 | 0.0403 | 0.0663 | 0.0458 | 3.62 |
| Ag a | 0.0880 | 0.5033 | 0.7090 | 0.0348 | 0.0433 | 0.0493 | 0.0425 | 3.35 |
| Ag a | 0.7434 | 0.5038 | 0.4607 | 0.0294 | 0.0385 | 0.0526 | 0.0402 | 3.17 |
| Ag a | 0.1300 | 0.2529 | 0.0493 | 0.0300 | 0.0386 | 0.0803 | 0.0496 | 3.92 |
| I a | 0.8089 | 0.7533 | 0.5465 | 0.0179 | 0.0183 | 0.0259 | 0.0207 | 1.63 |
| I a | 0.1493 | 0.0026 | 0.9697 | 0.0195 | 0.0226 | 0.0248 | 0.0223 | 1.76 |
| I a | 0.3206 | 0.0028 | 0.6189 | 0.0198 | 0.0202 | 0.0248 | 0.0216 | 1.71 |
| I a | 0.3724 | 0.0031 | 0.7961 | 0.0204 | 0.0243 | 0.0253 | 0.0233 | 1.84 |
| I a | 0.7951 | 0.7530 | 0.7032 | 0.0212 | 0.0270 | 0.0291 | 0.0258 | 2.04 |
| I a | 0.9081 | 0.7526 | 0.8553 | 0.0175 | 0.0263 | 0.0314 | 0.0250 | 1.98 |
| I a | 0.6719 | 0.7531 | 0.0304 | 0.0231 | 0.0245 | 0.0381 | 0.0285 | 2.25 |
| I a | 0.2727 | 0.0065 | 0.4604 | 0.0196 | 0.0272 | 0.0310 | 0.0259 | 2.05 |
| I a | 0.1851 | 0.0032 | 0.1268 | 0.0222 | 0.0230 | 0.0260 | 0.0238 | 1.88 |
| I a | 0.2295 | 0.0040 | 0.3029 | 0.0219 | 0.0235 | 0.0258 | 0.0237 | 1.87 |
| I a | 0.7055 | 0.7533 | 0.2079 | 0.0224 | 0.0230 | 0.0237 | 0.0230 | 1.82 |
| I a | 0.7513 | 0.7542 | 0.3829 | 0.0224 | 0.0231 | 0.0371 | 0.0275 | 2.17 |
| I a | 0.8089 | 0.2532 | 0.5465 | 0.0179 | 0.0183 | 0.0259 | 0.0207 | 1.63 |
| I a | 0.1494 | 0.5030 | 0.9697 | 0.0195 | 0.0226 | 0.0247 | 0.0223 | 1.76 |
| I a | 0.3206 | 0.5027 | 0.6189 | 0.0198 | 0.0202 | 0.0248 | 0.0216 | 1.71 |
| I a | 0.3724 | 0.5026 | 0.7961 | 0.0204 | 0.0243 | 0.0253 | 0.0233 | 1.84 |
| I a | 0.7955 | 0.2530 | 0.7032 | 0.0211 | 0.0269 | 0.0290 | 0.0257 | 2.03 |
| I a | 0.9084 | 0.2527 | 0.8555 | 0.0178 | 0.0271 | 0.0314 | 0.0254 | 2.01 |
| I a | 0.6564 | 0.2527 | 0.0309 | 0.0236 | 0.0257 | 0.0400 | 0.0297 | 2.35 |
| I a | 0.2729 | 0.5068 | 0.4605 | 0.0196 | 0.0272 | 0.0310 | 0.0259 | 2.05 |
| I a | 0.1851 | 0.5034 | 0.1268 | 0.0222 | 0.0231 | 0.0260 | 0.0238 | 1.88 |
| I a | 0.2291 | 0.5038 | 0.3030 | 0.0219 | 0.0235 | 0.0258 | 0.0237 | 1.87 |
| I a | 0.7058 | 0.2536 | 0.2077 | 0.0223 | 0.0231 | 0.0236 | 0.0230 | 1.82 |
| I a | 0.7510 | 0.2541 | 0.3829 | 0.0223 | 0.0231 | 0.0370 | 0.0275 | 2.17 |

| T (K) | Mean U of Li | Mean U of Na | Mean U of Cu | Mean U of Ga | Mean U of Ag | Mean U of I |
| --- | --- | --- | --- | --- | --- | --- |
| 0 | 0.0142 | 0.0061 | 0.0036 | 0.0047 | 0.0035 | 0.0023 |
| 100 | 0.0225 | 0.0118 | 0.0113 | 0.0175 | 0.0148 | 0.0084 |
| 200 | 0.0375 | 0.0211 | 0.0216 | 0.0342 | 0.0291 | 0.0163 |
| 300 | 0.0539 | 0.0309 | 0.0322 | 0.0510 | 0.0435 | 0.0243 |
| 400 | 0.0707 | 0.0409 | 0.0428 | 0.0680 | 0.0579 | 0.0324 |
| 600 | 0.1049 | 0.0609 | 0.0641 | 0.1018 | 0.0867 | 0.0485 |
| 900 | 0.1565 | 0.0912 | 0.0960 | 0.1526 | 0.1300 | 0.0727 |

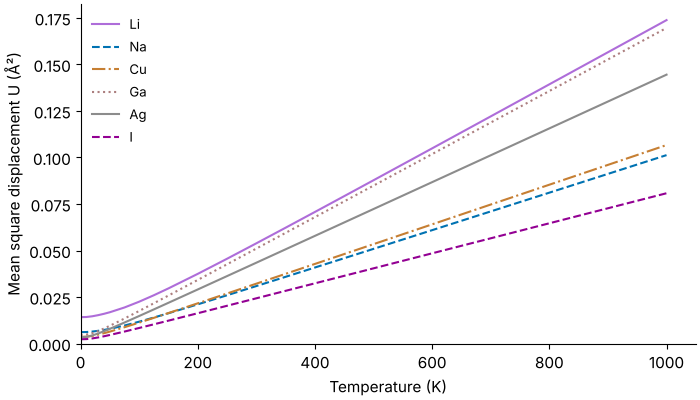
The harmonic mean square displacement along one direction in S123, averaged over directions and over each element's atoms. What remains at 0 K is zero-point motion.

### The strongest X-ray line, worked through

For 0 0 1, d = 26.5647 Å, so 2θ = 3.32° and sin θ/λ = 0.0188 per Å. Each element's sum is over its atoms in the calculated cell of 48, and holds their phases and thermal factors.

| Element | f (electrons) | Sum, real part | Imaginary part |
| --- | --- | --- | --- |
| Li | 2.95 | −1.505 | 1.312 |
| Na | 10.93 | 1.351 | 5.209 |
| Cu | 28.91 | −2.934 | −3.805 |
| Ga | 30.88 | 3.411 | −2.065 |
| Ag | 46.87 | −0.544 | −0.833 |
| I | 52.84 | −0.387 | −0.253 |

Adding f times each sum gives |F| = 166.1 electrons. The line's strength is |F|² times the number of equivalent reflections, 2, times the Lorentz and polarisation factor (1 + cos²2θ)/(sin²θ·cos θ) = 2375.6. Neutrons have the same form without the factor 1 + cos²2θ.

### Lines

From 2θ = 3.1° to 70°, 190 distinct reflections reach 1% of the strongest for X-rays or for neutrons. These are the 150 strongest. Reflections that overlap are listed apart.

| h k l | d (Å) | 2θ (°) | Equivalents | X-ray F (electrons) | X-ray strength (strongest = 100) | Neutron F (fm) | Neutron strength (strongest = 100) |
| --- | --- | --- | --- | --- | --- | --- | --- |
| 0 0 1 | 26.5647 | 3.32 | 2 | 166.1 | 100.0 | 34.6 | 100.0 |
| 0 0 2 | 13.2824 | 6.65 | 2 | 118.9 | 12.8 | 15.0 | 4.7 |
| 0 0 3 | 8.8549 | 9.98 | 2 | 61.1 | 1.5 | 21.5 | 4.3 |
| 1 0 0 | 6.2958 | 14.06 | 2 | 67.5 | 0.9 | 21.0 | 2.1 |
| 1 0 −1 | 6.2084 | 14.25 | 2 | 110.9 | 2.4 | 8.0 | 0.3 |
| 1 0 1 | 6.0469 | 14.64 | 2 | 140.3 | 3.6 | 31.6 | 4.4 |
| 1 0 −2 | 5.8229 | 15.20 | 2 | 166.0 | 4.7 | 37.6 | 5.7 |
| 1 0 3 | 4.9944 | 17.74 | 2 | 113.1 | 1.6 | 10.0 | 0.3 |
| 1 0 −4 | 4.7092 | 18.83 | 2 | 184.3 | 3.7 | 35.4 | 3.3 |
| 0 2 −1 | 4.3356 | 20.47 | 2 | 188.5 | 3.3 | 37.3 | 3.1 |
| 0 2 1 | 4.3350 | 20.47 | 2 | 188.7 | 3.3 | 36.9 | 3.1 |
| 1 0 −5 | 4.1833 | 21.22 | 2 | 287.4 | 7.1 | 36.1 | 2.7 |
| 0 2 −2 | 4.1723 | 21.28 | 2 | 76.2 | 0.5 | 25.1 | 1.3 |
| 0 2 2 | 4.1714 | 21.28 | 2 | 75.7 | 0.5 | 25.8 | 1.4 |
| 1 0 5 | 3.9477 | 22.50 | 2 | 364.0 | 10.0 | 55.1 | 5.7 |
| 1 0 −6 | 3.7260 | 23.86 | 2 | 568.2 | 21.6 | 58.4 | 5.7 |
| 0 2 −4 | 3.6653 | 24.26 | 2 | 176.8 | 2.0 | 21.0 | 0.7 |
| 0 2 4 | 3.6640 | 24.27 | 2 | 173.4 | 1.9 | 21.2 | 0.7 |
| 1 −2 0 | 3.6043 | 24.68 | 2 | 769.9 | 37.0 | 81.3 | 10.4 |
| 1 2 0 | 3.6024 | 24.69 | 2 | 766.6 | 36.7 | 80.0 | 10.1 |
| −1 2 1 | 3.5875 | 24.80 | 2 | 214.0 | 2.8 | 36.1 | 2.0 |
| 1 2 −1 | 3.5859 | 24.81 | 2 | 207.0 | 2.6 | 35.0 | 1.9 |
| 1 −2 1 | 3.5558 | 25.02 | 2 | 163.0 | 1.6 | 58.0 | 5.2 |
| 1 2 1 | 3.5537 | 25.04 | 2 | 171.4 | 1.8 | 58.8 | 5.3 |
| 1 0 6 | 3.5255 | 25.24 | 2 | 777.4 | 36.0 | 95.5 | 13.7 |
| −1 2 2 | 3.5082 | 25.37 | 2 | 313.8 | 5.8 | 45.4 | 3.1 |
| 1 2 −2 | 3.5069 | 25.38 | 2 | 319.9 | 6.0 | 46.4 | 3.2 |
| 0 2 −5 | 3.3867 | 26.29 | 2 | 340.8 | 6.3 | 75.1 | 7.9 |
| 0 2 5 | 3.3855 | 26.30 | 2 | 356.4 | 6.9 | 76.7 | 8.2 |
| −1 2 3 | 3.3779 | 26.36 | 2 | 208.6 | 2.4 | 41.5 | 2.4 |
| 1 2 −3 | 3.3770 | 26.37 | 2 | 213.9 | 2.5 | 42.3 | 2.5 |
| 1 0 −7 | 3.3380 | 26.68 | 2 | 578.2 | 17.7 | 92.4 | 11.6 |
| 0 0 8 | 3.3206 | 26.83 | 2 | 177.9 | 1.7 | 31.9 | 1.4 |
| −1 2 4 | 3.2130 | 27.74 | 2 | 239.8 | 2.8 | 33.1 | 1.4 |
| 1 2 −4 | 3.2125 | 27.75 | 2 | 235.2 | 2.7 | 33.5 | 1.4 |
| 1 0 7 | 3.1689 | 28.14 | 2 | 364.1 | 6.3 | 65.9 | 5.3 |
| 2 0 0 | 3.1479 | 28.33 | 2 | 675.4 | 21.3 | 84.6 | 8.6 |
| 2 0 −1 | 3.1477 | 28.33 | 2 | 685.3 | 21.9 | 80.2 | 7.8 |
| 0 2 −6 | 3.1195 | 28.59 | 2 | 984.7 | 44.3 | 105.5 | 13.2 |
| 0 2 6 | 3.1183 | 28.60 | 2 | 982.7 | 44.1 | 105.6 | 13.2 |
| 2 0 1 | 3.1048 | 28.73 | 2 | 170.7 | 1.3 | 45.9 | 2.5 |
| −1 2 5 | 3.0300 | 29.46 | 2 | 402.3 | 6.9 | 77.0 | 6.7 |
| 1 2 −5 | 3.0297 | 29.46 | 2 | 403.4 | 7.0 | 77.0 | 6.7 |
| 2 0 2 | 3.0235 | 29.52 | 2 | 330.8 | 4.7 | 49.3 | 2.7 |
| 2 0 −3 | 3.0226 | 29.53 | 2 | 332.8 | 4.7 | 34.3 | 1.3 |
| 1 0 −8 | 3.0110 | 29.65 | 2 | 247.1 | 2.6 | 44.0 | 2.1 |
| 2 0 3 | 2.9125 | 30.67 | 2 | 241.0 | 2.3 | 32.4 | 1.1 |
| 0 2 −7 | 2.8727 | 31.11 | 2 | 174.3 | 1.2 | 52.1 | 2.8 |
| 0 2 7 | 2.8716 | 31.12 | 2 | 161.5 | 1.0 | 50.4 | 2.6 |
| −1 2 6 | 2.8419 | 31.45 | 2 | 199.9 | 1.5 | 36.8 | 1.3 |
| 1 2 −6 | 2.8419 | 31.45 | 2 | 196.7 | 1.4 | 37.0 | 1.4 |
| 2 0 4 | 2.7820 | 32.15 | 2 | 361.6 | 4.7 | 66.6 | 4.2 |
| 1 0 −9 | 2.7350 | 32.72 | 2 | 197.2 | 1.3 | 40.1 | 1.5 |
| 1 2 −7 | 2.6581 | 33.69 | 2 | 267.1 | 2.3 | 50.1 | 2.2 |
| −1 2 7 | 2.6580 | 33.69 | 2 | 260.7 | 2.2 | 49.7 | 2.2 |
| 0 0 10 | 2.6565 | 33.71 | 2 | 216.7 | 1.5 | 56.4 | 2.8 |
| 0 2 −8 | 2.6497 | 33.80 | 2 | 202.9 | 1.3 | 25.2 | 0.6 |
| 0 2 8 | 2.6488 | 33.81 | 2 | 207.1 | 1.4 | 25.2 | 0.6 |
| 2 0 5 | 2.6410 | 33.92 | 2 | 149.9 | 0.7 | 38.4 | 1.3 |
| 1 0 9 | 2.6141 | 34.27 | 2 | 216.9 | 1.5 | 32.8 | 0.9 |
| 1 −2 7 | 2.5710 | 34.87 | 2 | 259.1 | 2.0 | 35.3 | 1.0 |
| 1 2 7 | 2.5695 | 34.89 | 2 | 257.2 | 2.0 | 35.8 | 1.0 |
| −2 2 2 | 2.5360 | 35.37 | 2 | 211.6 | 1.3 | 30.3 | 0.7 |
| 2 −2 2 | 2.4915 | 36.02 | 2 | 220.4 | 1.3 | 54.3 | 2.3 |
| 2 2 2 | 2.4901 | 36.04 | 2 | 211.3 | 1.2 | 53.1 | 2.2 |
| 2 −2 3 | 2.4284 | 36.99 | 2 | 234.4 | 1.4 | 27.8 | 0.6 |
| 2 2 3 | 2.4270 | 37.01 | 2 | 237.7 | 1.5 | 28.5 | 0.6 |
| 1 0 10 | 2.3976 | 37.48 | 2 | 254.4 | 1.6 | 56.9 | 2.3 |
| 2 −2 4 | 2.3512 | 38.25 | 2 | 361.1 | 3.2 | 75.2 | 3.9 |
| −2 2 5 | 2.3501 | 38.27 | 2 | 310.1 | 2.3 | 66.3 | 3.0 |
| 2 2 4 | 2.3498 | 38.27 | 2 | 360.8 | 3.2 | 75.3 | 3.9 |
| 2 2 −5 | 2.3495 | 38.28 | 2 | 309.2 | 2.3 | 66.5 | 3.1 |
| 1 0 −11 | 2.3004 | 39.13 | 2 | 385.8 | 3.4 | 61.4 | 2.5 |
| 2 −2 5 | 2.2643 | 39.78 | 2 | 772.3 | 13.3 | 132.9 | 11.4 |
| −2 2 6 | 2.2631 | 39.80 | 2 | 729.3 | 11.8 | 134.0 | 11.6 |
| 2 2 5 | 2.2630 | 39.80 | 2 | 768.8 | 13.2 | 132.4 | 11.3 |
| 2 2 −6 | 2.2626 | 39.81 | 2 | 734.2 | 12.0 | 134.9 | 11.7 |
| 0 0 12 | 2.2137 | 40.73 | 2 | 983.3 | 20.5 | 156.3 | 15.1 |
| 0 4 0 | 2.1971 | 41.05 | 2 | 1310.5 | 35.7 | 225.5 | 31.0 |
| 2 −2 6 | 2.1717 | 41.55 | 2 | 788.4 | 12.6 | 126.4 | 9.5 |
| 2 2 6 | 2.1705 | 41.57 | 2 | 787.6 | 12.5 | 126.2 | 9.5 |
| −2 2 7 | 2.1705 | 41.57 | 2 | 829.0 | 13.9 | 132.1 | 10.4 |
| 2 2 −7 | 2.1701 | 41.58 | 2 | 826.4 | 13.8 | 131.0 | 10.2 |
| 1 0 −12 | 2.1279 | 42.45 | 2 | 269.4 | 1.4 | 44.1 | 1.1 |
| 1 −2 10 | 2.1052 | 42.93 | 2 | 271.9 | 1.4 | 43.0 | 1.0 |
| 1 2 10 | 2.1042 | 42.95 | 2 | 275.1 | 1.4 | 43.4 | 1.1 |
| 2 −2 7 | 2.0768 | 43.54 | 2 | 268.3 | 1.3 | 48.5 | 1.3 |
| 2 2 7 | 2.0757 | 43.57 | 2 | 274.8 | 1.4 | 48.8 | 1.3 |
| −2 2 8 | 2.0756 | 43.57 | 2 | 288.1 | 1.5 | 38.9 | 0.8 |
| 2 2 −8 | 2.0753 | 43.58 | 2 | 280.0 | 1.4 | 38.4 | 0.8 |
| 0 0 13 | 2.0434 | 44.29 | 2 | 367.5 | 2.4 | 69.7 | 2.6 |
| 3 0 −5 | 1.9922 | 45.49 | 2 | 212.0 | 0.7 | 56.2 | 1.6 |
| 1 −2 11 | 1.9761 | 45.89 | 2 | 99.3 | 0.2 | 54.1 | 1.5 |
| 1 2 11 | 1.9752 | 45.91 | 2 | 104.3 | 0.2 | 54.2 | 1.5 |
| 3 0 4 | 1.9681 | 46.08 | 2 | 281.0 | 1.3 | 45.1 | 1.0 |
| 1 2 −12 | 1.9153 | 47.43 | 2 | 543.3 | 4.4 | 84.5 | 3.4 |
| −1 2 12 | 1.9150 | 47.44 | 2 | 540.8 | 4.4 | 84.0 | 3.3 |
| 3 0 5 | 1.9138 | 47.47 | 2 | 447.5 | 3.0 | 57.8 | 1.6 |
| 0 0 14 | 1.8975 | 47.90 | 2 | 257.7 | 1.0 | 54.6 | 1.4 |
| −3 2 1 | 1.8965 | 47.93 | 2 | 708.7 | 7.4 | 101.7 | 4.8 |
| 3 2 −1 | 1.8957 | 47.95 | 2 | 709.6 | 7.4 | 102.3 | 4.9 |
| −1 4 6 | 1.8926 | 48.03 | 2 | 428.7 | 2.7 | 50.4 | 1.2 |
| 1 4 −6 | 1.8926 | 48.03 | 2 | 439.1 | 2.8 | 53.8 | 1.3 |
| 3 0 −7 | 1.8839 | 48.27 | 2 | 572.3 | 4.7 | 66.5 | 2.0 |
| 1 −4 6 | 1.8652 | 48.79 | 2 | 586.8 | 4.9 | 85.1 | 3.3 |
| 1 4 6 | 1.8641 | 48.81 | 2 | 588.1 | 4.9 | 86.0 | 3.3 |
| 2 0 11 | 1.8639 | 48.82 | 2 | 476.4 | 3.2 | 92.1 | 3.8 |
| 2 0 −12 | 1.8630 | 48.85 | 2 | 457.7 | 2.9 | 82.8 | 3.1 |
| 1 −2 12 | 1.8589 | 48.96 | 2 | 617.3 | 5.3 | 92.4 | 3.8 |
| 1 2 12 | 1.8582 | 48.98 | 2 | 613.1 | 5.2 | 91.6 | 3.8 |
| 3 0 6 | 1.8547 | 49.08 | 2 | 355.9 | 1.8 | 71.1 | 2.3 |
| 1 4 −7 | 1.8353 | 49.63 | 2 | 426.3 | 2.5 | 81.0 | 2.9 |
| −1 4 7 | 1.8352 | 49.64 | 2 | 426.1 | 2.5 | 80.1 | 2.8 |
| 3 0 −8 | 1.8230 | 49.99 | 2 | 235.8 | 0.7 | 59.6 | 1.5 |
| 1 −4 7 | 1.8061 | 50.49 | 2 | 262.3 | 0.9 | 56.8 | 1.4 |
| 1 4 7 | 1.8051 | 50.52 | 2 | 269.0 | 0.9 | 58.3 | 1.4 |
| 1 2 −13 | 1.8038 | 50.56 | 2 | 248.8 | 0.8 | 56.8 | 1.4 |
| −1 2 13 | 1.8036 | 50.57 | 2 | 254.8 | 0.8 | 58.2 | 1.4 |
| 2 −4 0 | 1.8021 | 50.61 | 2 | 510.9 | 3.4 | 76.5 | 2.5 |
| −2 4 1 | 1.8021 | 50.61 | 2 | 520.6 | 3.5 | 72.6 | 2.2 |
| 2 4 −1 | 1.8012 | 50.64 | 2 | 523.3 | 3.5 | 73.5 | 2.3 |
| 2 4 0 | 1.8012 | 50.64 | 2 | 508.3 | 3.3 | 75.7 | 2.4 |
| 2 0 12 | 1.7627 | 51.82 | 2 | 462.5 | 2.6 | 50.7 | 1.0 |
| 2 0 −13 | 1.7619 | 51.85 | 2 | 509.8 | 3.2 | 66.5 | 1.8 |
| 2 −4 4 | 1.7248 | 53.05 | 2 | 268.1 | 0.8 | 57.6 | 1.3 |
| 4 0 −1 | 1.5767 | 58.49 | 2 | 872.5 | 7.1 | 167.5 | 9.5 |
| 0 4 −12 | 1.5597 | 59.19 | 2 | 766.7 | 5.3 | 139.9 | 6.5 |
| 0 4 12 | 1.5591 | 59.21 | 2 | 761.0 | 5.3 | 139.5 | 6.4 |
| 3 0 11 | 1.5399 | 60.03 | 2 | 316.4 | 0.9 | 68.9 | 1.5 |
| 3 −2 11 | 1.4536 | 64.00 | 2 | 428.8 | 1.4 | 70.4 | 1.5 |
| 3 2 11 | 1.4530 | 64.03 | 2 | 426.2 | 1.4 | 70.1 | 1.4 |
| 1 2 −17 | 1.4517 | 64.10 | 2 | 353.5 | 1.0 | 73.6 | 1.6 |
| −1 2 17 | 1.4514 | 64.11 | 2 | 352.1 | 0.9 | 73.3 | 1.6 |
| −3 4 7 | 1.4304 | 65.17 | 2 | 468.1 | 1.6 | 60.4 | 1.0 |
| 3 4 −7 | 1.4299 | 65.19 | 2 | 471.2 | 1.6 | 61.3 | 1.1 |
| −3 2 13 | 1.4273 | 65.33 | 2 | 487.4 | 1.7 | 81.8 | 1.9 |
| 3 2 −13 | 1.4271 | 65.33 | 2 | 491.6 | 1.8 | 82.8 | 2.0 |
| 1 −6 0 | 1.4268 | 65.35 | 2 | 476.7 | 1.7 | 67.4 | 1.3 |
| 1 6 0 | 1.4265 | 65.37 | 2 | 472.5 | 1.6 | 64.9 | 1.2 |
| 2 −4 11 | 1.4218 | 65.61 | 2 | 377.1 | 1.0 | 81.2 | 1.9 |
| −2 4 12 | 1.4210 | 65.65 | 2 | 364.4 | 1.0 | 74.1 | 1.6 |
| 2 4 −12 | 1.4209 | 65.65 | 2 | 357.6 | 0.9 | 72.0 | 1.5 |
| 2 4 11 | 1.4209 | 65.66 | 2 | 379.4 | 1.0 | 82.0 | 1.9 |
| 4 −2 5 | 1.4076 | 66.36 | 2 | 570.4 | 2.3 | 88.3 | 2.2 |
| −4 2 7 | 1.4070 | 66.39 | 2 | 482.6 | 1.6 | 64.4 | 1.2 |
| 4 2 5 | 1.4070 | 66.39 | 2 | 571.7 | 2.3 | 88.9 | 2.2 |
| 4 2 −7 | 1.4067 | 66.40 | 2 | 482.6 | 1.6 | 63.9 | 1.1 |
| 0 6 −6 | 1.3908 | 67.27 | 2 | 610.9 | 2.6 | 88.0 | 2.1 |
| 0 6 6 | 1.3905 | 67.28 | 2 | 607.1 | 2.5 | 88.0 | 2.1 |
| 4 −2 6 | 1.3826 | 67.72 | 2 | 193.8 | 0.3 | 68.1 | 1.3 |

## Limits

As a test, six supercells were drawn from the harmonic phonons' own distribution of displacements, with zero-point motion. This is the rms force that the harmonic constants miss in them, as a share of the whole, at the first of 100, 300 and 600 K where it passes 40%. The test's supercell is smaller than the phonons', and has harmonic constants of its own. A large share need not shift an element's mean frequency much.

| T (K) | All atoms of S123 | Li | Na | Cu | Ga | Ag | I |
| --- | --- | --- | --- | --- | --- | --- | --- |
| 300 | 51% | 59% | 41% | 55% | 58% | 62% | 48% |

Texture, absorption, anomalous scattering and diffuse scattering are left out. The peaks' angles have no error bar, since the learned potential's relaxed structure is too far from DFT's for their lines to be compared. For these phonons DFT's structure of S123 was relaxed afresh in the learned potential, which changed it by 0.2% in volume and up to 0.38 Å in an atom's place. Only the thermal motion and expansion come from the result, which can differ from the search's structure too. In S123 51% of the rms force at 300 K isn't harmonic, so its values at that temperature and above are rough. No separate long-range electric term is added to the phonons, so the splitting of longitudinal from transverse optical modes is missing at Γ and rough near it.
